# The search for the structures of BaTi12Zn4

BaTi12Zn4 is treated as an alloy, with no charges. A search relaxed 32299 starts, in cells of up to 51 atoms, and found 3490 distinct states, numbered from the lowest. These energies come from a learned interatomic potential, not from DFT, and are for static structures at zero pressure. They are in meV per atom above the lowest state. A structure is given by its space group, its conventional cell in Å and degrees, and one atom of each site, with its Wyckoff position and fractional coordinates. Wave vectors and meshes refer to the primitive cell that was calculated, which isn't always the one printed. An atom's neighbours are those within 1.2 times the distance of its nearest, with each distance scaled by the two atoms' covalent radii, and any within the sum of those radii.

## The course of the search

Of the states, 10 lie within 5 meV/atom of the lowest, 32 within 10, 379 within 25, 1048 within 50 and 2066 within 100. After the first search, 3 more lineages each began from starts of their own, and then all were merged. Before the merger the first search ended at +19.9 meV/atom, and the others at +27.6, +28.5 and +9.3. No start reached the lowest state directly: it came from changing or reordering another, so a lower state may well exist. Within 50 meV/atom of it, starts reached 1039 states, 652 of them only once and 100 twice. By the Chao1 estimate about 2101 more in that range were missed.

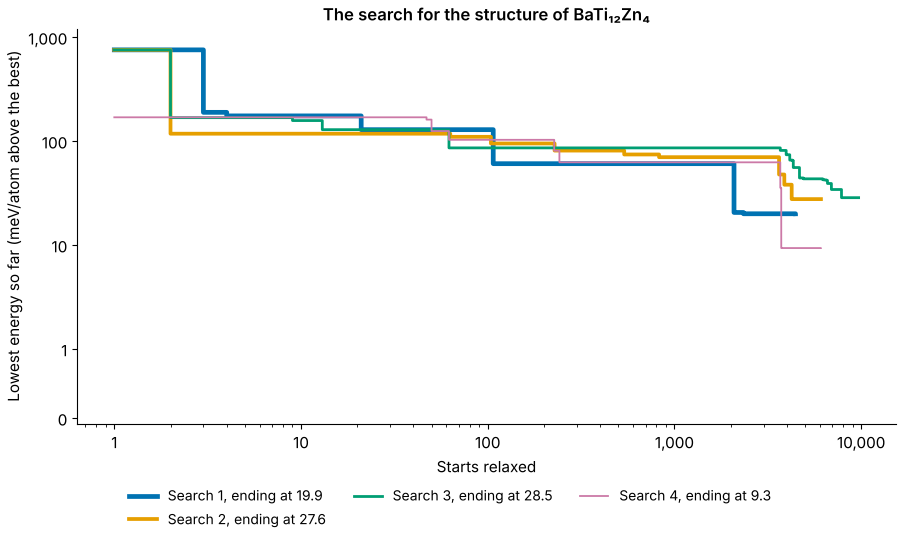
The lowest energy against the number of starts in 4 independent searches, which ended at 19.9, 27.6, 28.5 and 9.3 meV/atom above the lowest state. They were then merged, and 5,940 more starts, not shown, lowered it by 8.3 meV/atom. The energy axis is linear up to 1 meV/atom and logarithmic above.

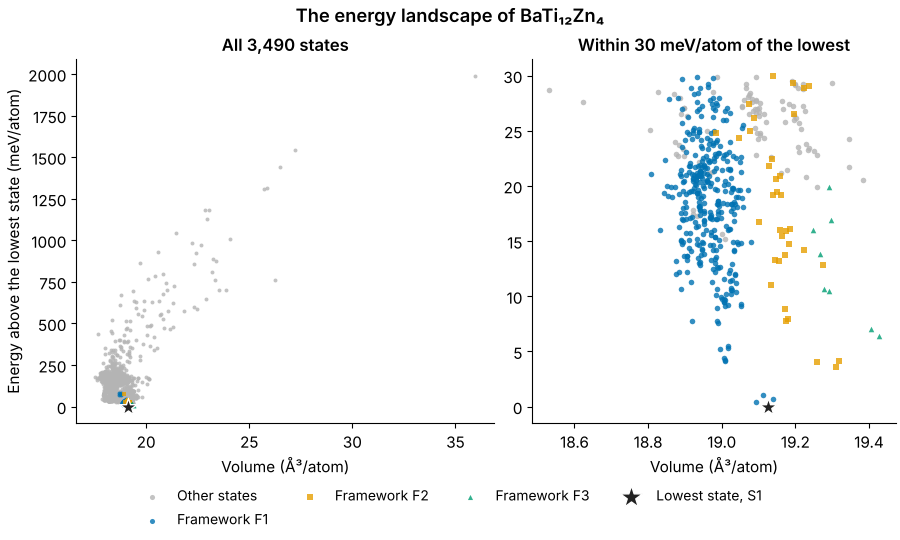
The energy and volume of the 3,490 states that the search relaxed fully, of which 481 lie within 30 meV/atom of the lowest. The lowest, S1, has space group I4mm and 19.12 Å³/atom. Only the lower starts were followed to the end, so high states are under-counted. A framework's colour marks any state that loosely matches its geometry, in a cell of any size.

## The low-lying structures

S1, with 34 atoms in the cell that was calculated:
I4mm; a 4.178, b 4.178, c 74.518, α 90.0, β 90.0, γ 90.0
Ba 2a 0.000 0.000 0.220
Ba 2a 0.500 0.500 0.268
Ti 2a 0.500 0.500 0.389
Ti 4b 0.500 0.000 0.471
Ti 2a 0.500 0.500 0.498
Ti 4b 0.000 0.500 0.074
Ti 2a 0.000 0.000 0.099
Ti 4b 0.000 0.500 0.174
Ti 2a 0.500 0.500 0.341
Ti 4b 0.500 0.000 0.416
Ti 2a 0.500 0.500 0.443
Ti 4b 0.000 0.500 0.025
Ti 2a 0.000 0.000 0.148
Ti 4b 0.500 0.000 0.315
Ti 2a 0.000 0.000 0.389
Ti 2a 0.000 0.000 0.498
Ti 2a 0.500 0.500 0.099
Ti 2a 0.000 0.000 0.341
Ti 2a 0.000 0.000 0.443
Ti 2a 0.500 0.500 0.148
Zn 4b 0.500 0.000 0.365
Zn 4b 0.000 0.500 0.124
Zn 2a 0.000 0.000 0.049
Zn 2a 0.500 0.500 0.199
Zn 2a 0.500 0.500 0.049
Zn 2a 0.000 0.000 0.290
Ba has 16 neighbours at 3.36–4.63 Å; Ti has 10 or 12 neighbours at 2.76–2.95 Å; Zn has 8 neighbours at 2.76–3.36 Å (uncounted ones from 2.95, among them Zn).
Volume 19.12 Å³/atom. Energy 0.0 meV/atom.

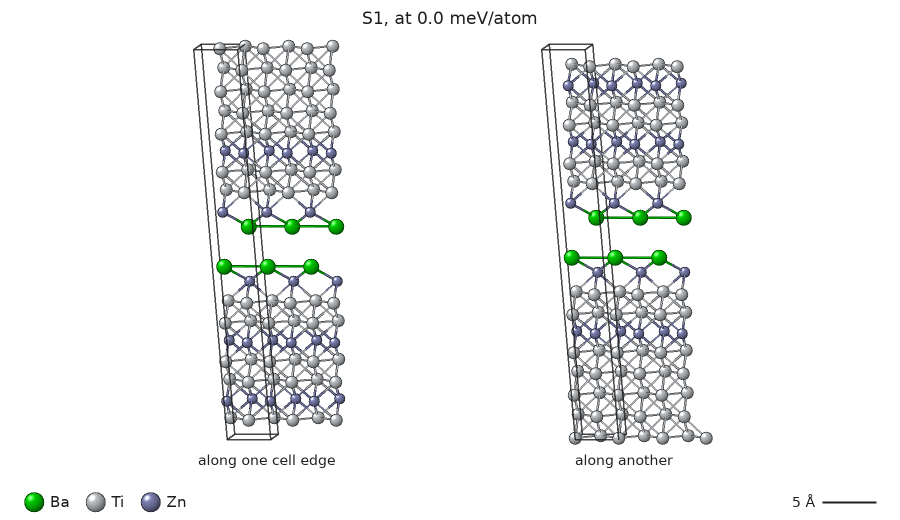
S1, at 0.0 meV/atom, seen along one cell edge (left) and along another (right), with its smallest cell outlined.

S2, with 34 atoms in the cell that was calculated:
I4mm; a 4.158, b 4.158, c 75.093, α 90.0, β 90.0, γ 90.0
Ba 2a 0.000 0.000 0.222
Ba 2a 0.500 0.500 0.270
Ti 2a 0.500 0.500 0.391
Ti 2a 0.500 0.500 0.493
Ti 4b 0.000 0.500 0.075
Ti 2a 0.000 0.000 0.101
Ti 4b 0.000 0.500 0.176
Ti 2a 0.500 0.500 0.342
Ti 4b 0.500 0.000 0.418
Ti 2a 0.500 0.500 0.444
Ti 4b 0.000 0.500 0.020
Ti 2a 0.000 0.000 0.047
Ti 2a 0.000 0.000 0.150
Ti 4b 0.500 0.000 0.316
Ti 2a 0.000 0.000 0.391
Ti 2a 0.000 0.000 0.493
Ti 2a 0.500 0.500 0.101
Ti 2a 0.000 0.000 0.342
Ti 2a 0.000 0.000 0.444
Ti 2a 0.500 0.500 0.047
Ti 2a 0.500 0.500 0.150
Zn 4b 0.500 0.000 0.469
Zn 4b 0.500 0.000 0.367
Zn 4b 0.000 0.500 0.126
Zn 2a 0.500 0.500 0.201
Zn 2a 0.000 0.000 0.291
Ba has 16 neighbours at 3.36–4.62 Å; Ti has 10 or 12 neighbours at 2.77–2.94 Å; Zn has 8 neighbours at 2.77–3.36 Å (uncounted ones from 2.94, among them Zn).
Volume 19.09 Å³/atom. Energy +0.5 meV/atom.

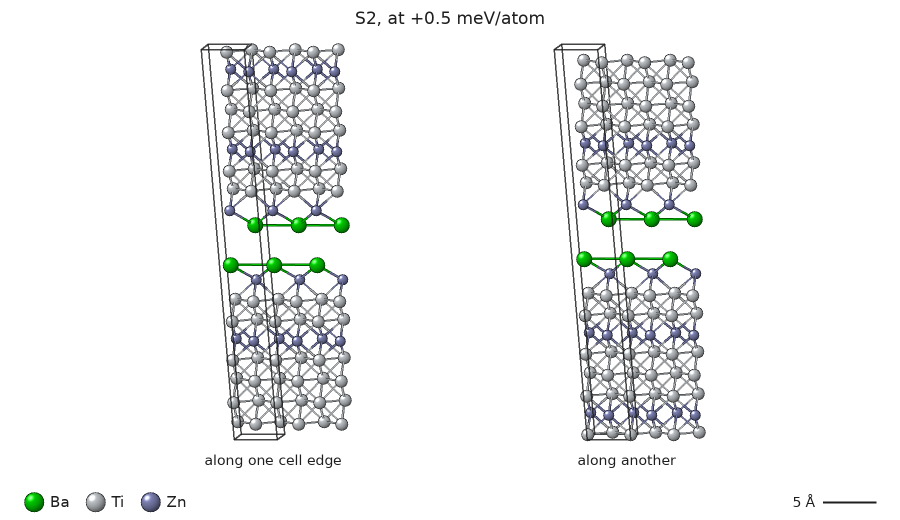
S2, at +0.5 meV/atom, seen along one cell edge (left) and along another (right), with its smallest cell outlined.

S3, with 34 atoms in the cell that was calculated:
I4mm; a 4.179, b 4.179, c 74.518, α 90.0, β 90.0, γ 90.0
Ba 2a 0.500 0.500 0.275
Ba 2a 0.000 0.000 0.227
Ti 2a 0.000 0.000 0.099
Ti 2a 0.500 0.500 0.497
Ti 4b 0.000 0.500 0.422
Ti 2a 0.500 0.500 0.396
Ti 4b 0.000 0.500 0.322
Ti 2a 0.000 0.000 0.154
Ti 4b 0.500 0.000 0.127
Ti 4b 0.500 0.000 0.072
Ti 2a 0.000 0.000 0.045
Ti 4b 0.000 0.500 0.471
Ti 2a 0.500 0.500 0.347
Ti 4b 0.500 0.000 0.181
Ti 2a 0.500 0.500 0.100
Ti 2a 0.000 0.000 0.497
Ti 2a 0.000 0.000 0.396
Ti 2a 0.500 0.500 0.154
Ti 2a 0.500 0.500 0.045
Ti 2a 0.000 0.000 0.347
Zn 4b 0.500 0.000 0.021
Zn 4b 0.000 0.500 0.372
Zn 2a 0.500 0.500 0.446
Zn 2a 0.000 0.000 0.297
Zn 2a 0.000 0.000 0.446
Zn 2a 0.500 0.500 0.205
Ba has 16 neighbours at 3.37–4.64 Å; Ti has 10 or 12 neighbours at 2.76–2.96 Å; Zn has 8 neighbours at 2.76–3.37 Å (uncounted ones from 2.96, among them Zn).
Volume 19.14 Å³/atom. Energy +0.7 meV/atom.

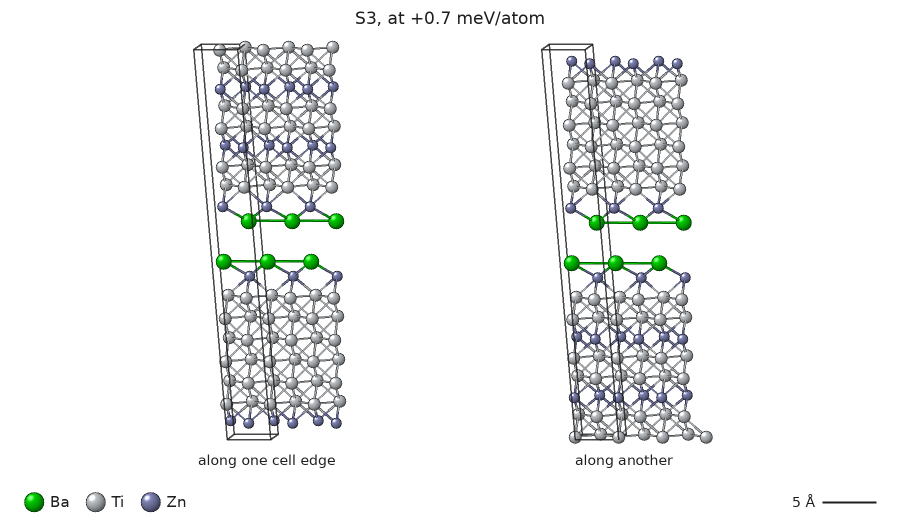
S3, at +0.7 meV/atom, seen along one cell edge (left) and along another (right), with its smallest cell outlined.

S4, with 34 atoms in the cell that was calculated:
Cm; a 5.883, b 5.883, c 37.659, α 90.0, β 94.5, γ 90.0
Ba 2a 0.218 0.000 0.444
Ba 2a 0.767 0.000 0.539
Ti 2a 0.895 0.000 0.795
Ti 4b 0.720 0.750 0.945
Ti 2a 0.997 0.000 0.999
Ti 4b 0.322 0.250 0.150
Ti 2a 0.098 0.000 0.202
Ti 4b 0.422 0.250 0.350
Ti 2a 0.840 0.000 0.684
Ti 4b 0.618 0.750 0.740
Ti 4b 0.671 0.750 0.847
Ti 4b 0.273 0.250 0.052
Ti 2a 0.146 0.000 0.299
Ti 4b 0.564 0.750 0.632
Ti 2a 0.395 0.000 0.795
Ti 2a 0.497 0.000 0.999
Ti 2a 0.598 0.000 0.202
Ti 2a 0.340 0.000 0.685
Ti 2a 0.646 0.000 0.299
Zn 2a 0.946 0.000 0.896
Zn 4b 0.372 0.250 0.250
Zn 2a 0.047 0.000 0.101
Zn 2a 0.697 0.000 0.400
Zn 2a 0.446 0.000 0.896
Zn 2a 0.547 0.000 0.101
Zn 2a 0.289 0.000 0.583
Ba has 16 neighbours at 3.36–4.64 Å; Ti has 10 or 12 neighbours at 2.77–2.94 Å; Zn has 8 neighbours at 2.77–3.37 Å (uncounted ones from 2.94, among them Zn).
Volume 19.11 Å³/atom. Energy +1.1 meV/atom.

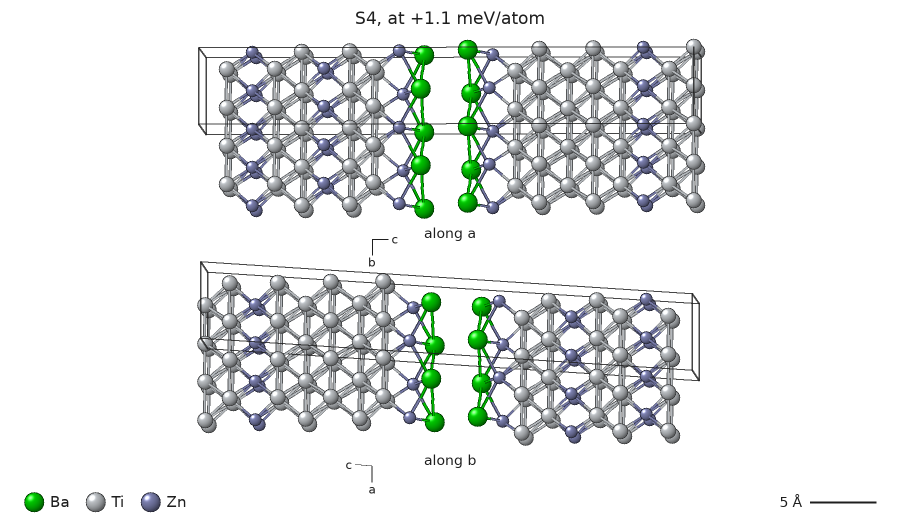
S4, at +1.1 meV/atom, seen along a (above) and along b (below), with its conventional cell outlined.

S5, with 34 atoms in the cell that was calculated:
Amm2; a 4.185, b 4.172, c 75.210, α 90.0, β 90.0, γ 90.0
Ba 2b 0.500 0.000 0.226
Ba 2a 0.000 0.000 0.278
Ti 2a 0.000 0.000 0.398
Ti 2b 0.500 0.000 0.479
Ti 2b 0.500 0.000 0.006
Ti 2a 0.000 0.000 0.081
Ti 2b 0.500 0.000 0.106
Ti 2a 0.000 0.000 0.180
Ti 2a 0.000 0.000 0.350
Ti 2b 0.500 0.000 0.424
Ti 2a 0.000 0.000 0.452
Ti 2a 0.000 0.000 0.032
Ti 2b 0.500 0.000 0.154
Ti 2b 0.500 0.000 0.324
Ti 2b 0.500 0.500 0.398
Ti 2a 0.000 0.500 0.479
Ti 2a 0.000 0.500 0.006
Ti 2b 0.500 0.500 0.081
Ti 2a 0.000 0.500 0.106
Ti 2b 0.500 0.500 0.180
Ti 2b 0.500 0.500 0.350
Ti 2a 0.000 0.500 0.424
Ti 2b 0.500 0.500 0.452
Ti 2b 0.500 0.500 0.032
Ti 2a 0.000 0.500 0.154
Ti 2a 0.000 0.500 0.324
Zn 2b 0.500 0.000 0.374
Zn 2a 0.000 0.000 0.130
Zn 2b 0.500 0.000 0.056
Zn 2a 0.000 0.500 0.204
Zn 2a 0.000 0.500 0.374
Zn 2b 0.500 0.500 0.130
Zn 2a 0.000 0.500 0.056
Zn 2b 0.500 0.500 0.300
Ba has 14 neighbours at 3.37–4.47 Å; Ti has 10 or 12 neighbours at 2.76–2.95 Å; Zn has 8 neighbours at 2.76–3.37 Å (uncounted ones from 2.95, among them Zn).
Volume 19.31 Å³/atom. Energy +3.6 meV/atom.

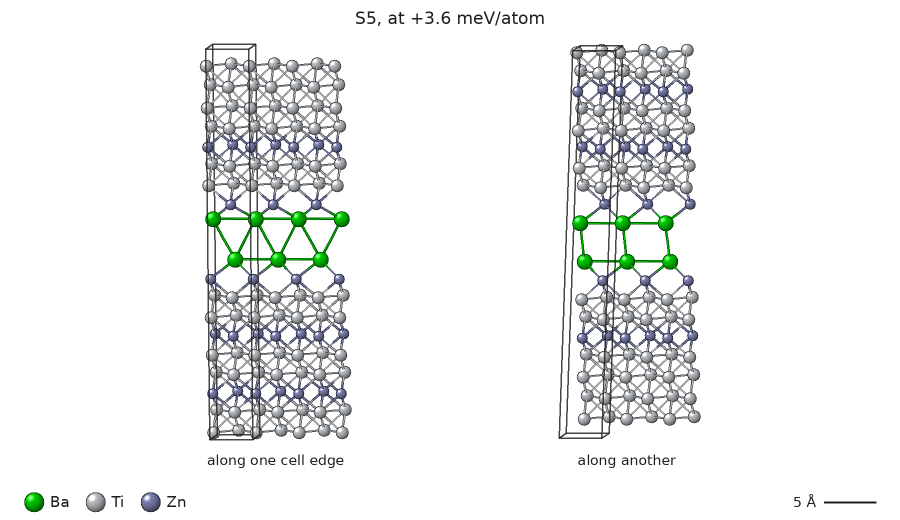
S5, at +3.6 meV/atom, seen along one cell edge (left) and along another (right), with its smallest cell outlined.

S6, with 34 atoms in the cell that was calculated:
Amm2; a 4.164, b 4.150, c 75.788, α 90.0, β 90.0, γ 90.0
Ba 2a 0.000 0.500 0.274
Ba 2b 0.500 0.500 0.222
Ti 2b 0.500 0.500 0.102
Ti 2a 0.000 0.000 0.000
Ti 2b 0.500 0.500 0.420
Ti 2a 0.000 0.500 0.393
Ti 2b 0.500 0.500 0.320
Ti 2b 0.500 0.500 0.151
Ti 2a 0.000 0.500 0.076
Ti 2b 0.500 0.500 0.049
Ti 2b 0.500 0.500 0.474
Ti 2a 0.000 0.500 0.447
Ti 2a 0.000 0.500 0.345
Ti 2a 0.000 0.500 0.176
Ti 2a 0.000 0.000 0.102
Ti 2b 0.500 0.500 0.000
Ti 2a 0.000 0.000 0.420
Ti 2b 0.500 0.000 0.393
Ti 2a 0.000 0.000 0.320
Ti 2a 0.000 0.000 0.150
Ti 2b 0.500 0.000 0.076
Ti 2a 0.000 0.000 0.049
Ti 2a 0.000 0.000 0.474
Ti 2b 0.500 0.000 0.447
Ti 2b 0.500 0.000 0.345
Ti 2b 0.500 0.000 0.176
Zn 2a 0.000 0.500 0.025
Zn 2a 0.000 0.500 0.126
Zn 2b 0.500 0.500 0.369
Zn 2b 0.500 0.000 0.025
Zn 2b 0.500 0.000 0.295
Zn 2b 0.500 0.000 0.126
Zn 2a 0.000 0.000 0.369
Zn 2a 0.000 0.000 0.200
Ba has 14 neighbours at 3.36–4.44 Å; Ti has 10 or 12 neighbours at 2.76–2.94 Å; Zn has 8 neighbours at 2.76–3.36 Å (uncounted ones from 2.94, among them Zn).
Volume 19.26 Å³/atom. Energy +4.0 meV/atom.

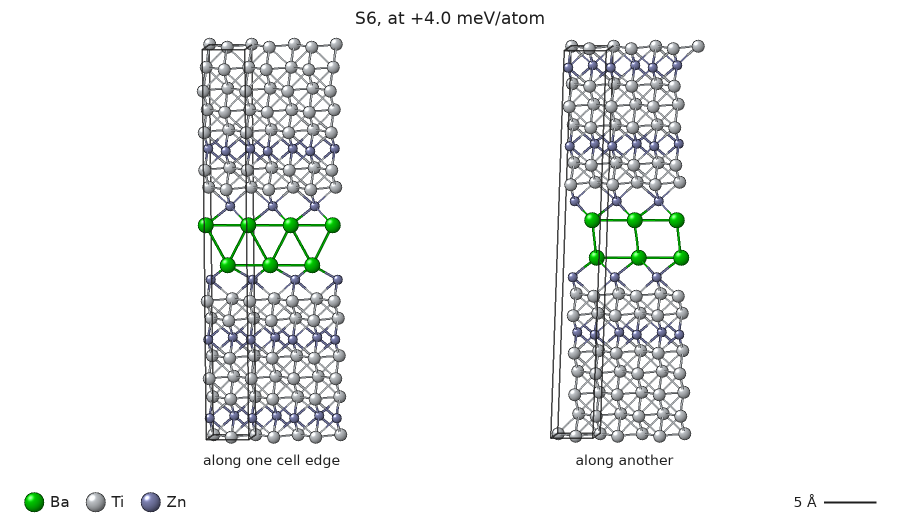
S6, at +4.0 meV/atom, seen along one cell edge (left) and along another (right), with its smallest cell outlined.

S7, with 34 atoms in the cell that was calculated:
I4/mmm; a 4.115, b 4.115, c 76.328, α 90.0, β 90.0, γ 90.0
Ba 4e 0.000 0.000 0.773
Ti 4e 0.500 0.500 0.606
Ti 8g 0.500 0.000 0.527
Ti 2a 0.000 0.000 0.000
Ti 8g 0.000 0.500 0.921
Ti 8g 0.000 0.500 0.820
Ti 4e 0.500 0.500 0.655
Ti 4e 0.000 0.000 0.605
Ti 2b 0.500 0.500 0.000
Ti 4e 0.000 0.000 0.654
Ti 4e 0.000 0.000 0.553
Zn 8g 0.500 0.000 0.630
Zn 4e 0.500 0.500 0.553
Zn 4e 0.500 0.500 0.795
Ba has 16 neighbours at 3.35–4.60 Å; Ti has 10 or 12 neighbours at 2.76–2.91 Å; Zn has 8 or 12 neighbours at 2.76–3.35 Å (uncounted ones from 2.91, among them Zn).
Volume 19.01 Å³/atom. Energy +4.1 meV/atom.

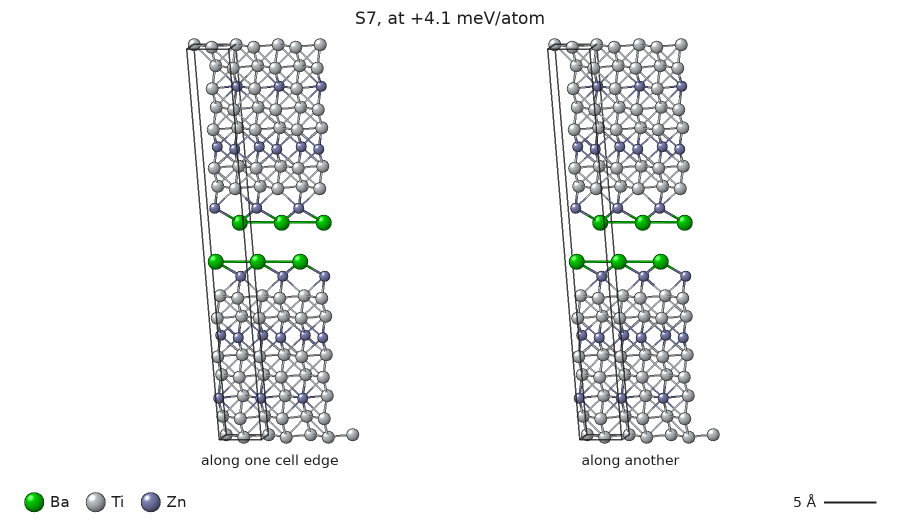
S7, at +4.1 meV/atom, seen along one cell edge (left) and along another (right), with its smallest cell outlined.

S8, with 34 atoms in the cell that was calculated:
Pm; a 4.173, b 4.186, c 37.655, α 90.0, β 93.1, γ 90.0
Ba 1b 0.783 0.500 0.557
Ba 1a 0.723 0.000 0.452
Ti 1a 0.599 0.000 0.199
Ti 1b 0.999 0.500 0.996
Ti 1a 0.926 0.000 0.848
Ti 1b 0.900 0.500 0.796
Ti 1a 0.828 0.000 0.649
Ti 1a 0.653 0.000 0.308
Ti 1b 0.626 0.500 0.253
Ti 1b 0.572 0.500 0.145
Ti 1a 0.546 0.000 0.092
Ti 1a 0.973 0.000 0.944
Ti 1b 0.853 0.500 0.700
Ti 1b 0.678 0.500 0.360
Ti 1b 0.099 0.500 0.200
Ti 1a 0.499 0.000 0.996
Ti 1b 0.426 0.500 0.848
Ti 1a 0.400 0.000 0.796
Ti 1b 0.328 0.500 0.649
Ti 1b 0.153 0.500 0.308
Ti 1a 0.126 0.000 0.253
Ti 1a 0.072 0.000 0.145
Ti 1b 0.046 0.500 0.092
Ti 1b 0.473 0.500 0.944
Ti 1a 0.353 0.000 0.700
Ti 1a 0.178 0.000 0.360
Zn 1b 0.523 0.500 0.044
Zn 1a 0.877 0.000 0.748
Zn 1b 0.949 0.500 0.896
Zn 1a 0.023 0.000 0.044
Zn 1a 0.304 0.000 0.600
Zn 1b 0.377 0.500 0.748
Zn 1a 0.449 0.000 0.896
Zn 1b 0.202 0.500 0.408
Ba has 14 neighbours at 3.37–4.47 Å; Ti has 10 or 12 neighbours at 2.76–2.96 Å; Zn has 8 neighbours at 2.76–3.38 Å (uncounted ones from 2.96, among them Zn).
Volume 19.32 Å³/atom. Energy +4.2 meV/atom.

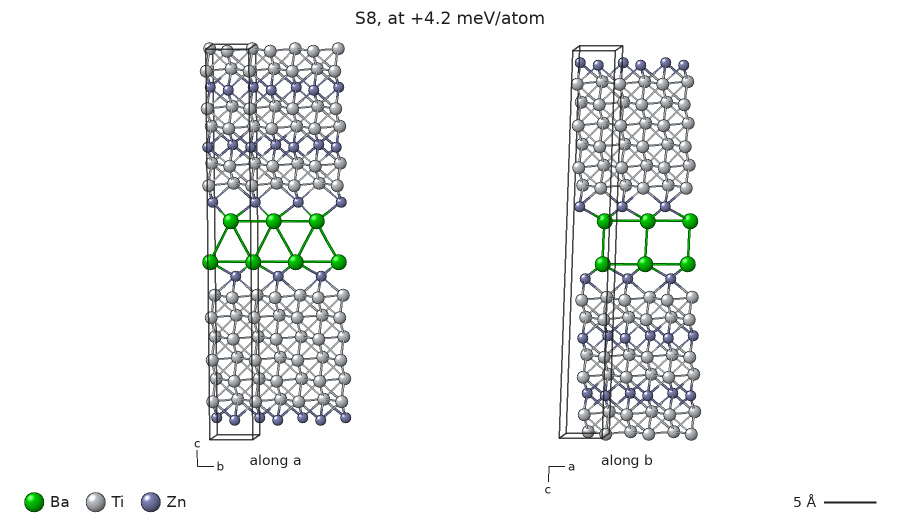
S8, at +4.2 meV/atom, seen along a (left) and along b (right), with its conventional cell outlined.

S9, with 34 atoms in the cell that was calculated:
Imm2; a 4.113, b 4.114, c 76.384, α 90.0, β 90.0, γ 90.0
Ba 2b 0.500 0.000 0.224
Ba 2b 0.000 0.500 0.271
Ti 2b 0.000 0.500 0.396
Ti 2a 0.000 0.000 0.471
Ti 2b 0.000 0.500 0.497
Ti 2a 0.500 0.500 0.077
Ti 2b 0.500 0.000 0.103
Ti 2a 0.500 0.500 0.177
Ti 2b 0.000 0.500 0.343
Ti 2a 0.000 0.000 0.422
Ti 2a 0.500 0.500 0.024
Ti 2b 0.500 0.000 0.152
Ti 2a 0.000 0.000 0.317
Ti 2b 0.500 0.000 0.396
Ti 2a 0.500 0.500 0.471
Ti 2b 0.500 0.000 0.497
Ti 2a 0.000 0.000 0.077
Ti 2b 0.000 0.500 0.103
Ti 2a 0.000 0.000 0.177
Ti 2b 0.500 0.000 0.343
Ti 2a 0.500 0.500 0.369
Ti 2a 0.500 0.500 0.422
Ti 2a 0.000 0.000 0.024
Ti 2b 0.000 0.500 0.050
Ti 2b 0.000 0.500 0.152
Ti 2a 0.500 0.500 0.317
Zn 2a 0.000 0.000 0.369
Zn 2b 0.000 0.500 0.446
Zn 2a 0.500 0.500 0.127
Zn 2b 0.500 0.000 0.050
Zn 2b 0.000 0.500 0.202
Zn 2b 0.500 0.000 0.446
Zn 2a 0.000 0.000 0.127
Zn 2b 0.500 0.000 0.292
Ba has 16 neighbours at 3.35–4.60 Å; Ti has 10 or 12 neighbours at 2.76–2.92 Å; Zn has 8 or 12 neighbours at 2.76–3.35 Å (uncounted ones from 2.91, among them Zn).
Volume 19.01 Å³/atom. Energy +4.2 meV/atom.

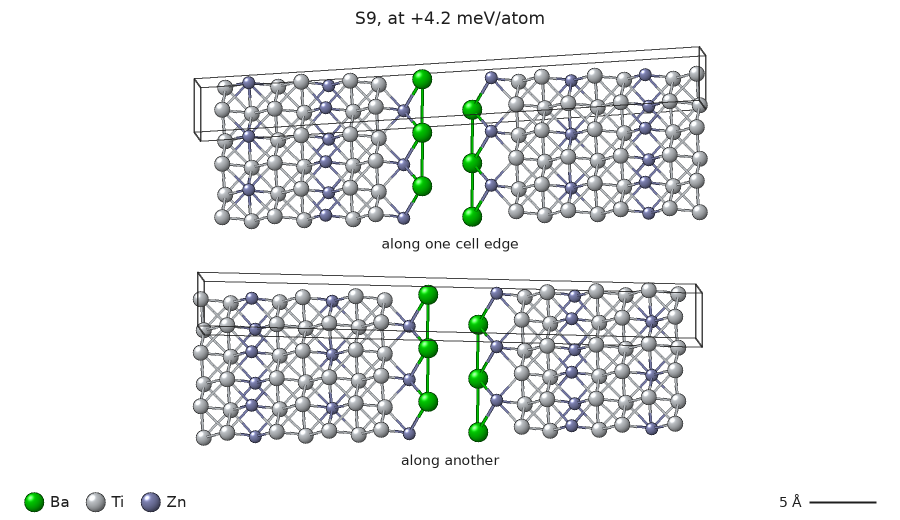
S9, at +4.2 meV/atom, seen along one cell edge (above) and along another (below), with its smallest cell outlined.

S10, with 34 atoms in the cell that was calculated:
Cm; a 76.522, b 4.112, c 4.113, α 90.0, β 93.0, γ 90.0
Ba 2a 0.223 0.000 0.721
Ba 2a 0.270 0.500 0.272
Ti 2a 0.395 0.500 0.396
Ti 2a 0.474 0.000 0.474
Ti 2a 0.001 0.000 0.500
Ti 2a 0.077 0.500 0.575
Ti 2a 0.103 0.000 0.600
Ti 2a 0.177 0.500 0.674
Ti 2a 0.342 0.500 0.344
Ti 2a 0.422 0.000 0.422
Ti 2a 0.028 0.500 0.526
Ti 2a 0.152 0.000 0.649
Ti 2a 0.316 0.000 0.318
Ti 2a 0.395 0.000 0.896
Ti 2a 0.474 0.500 0.974
Ti 2a 0.001 0.500 0.000
Ti 2a 0.077 0.000 0.075
Ti 2a 0.103 0.500 0.100
Ti 2a 0.177 0.000 0.174
Ti 2a 0.342 0.000 0.844
Ti 2a 0.369 0.500 0.870
Ti 2a 0.421 0.500 0.922
Ti 2a 0.448 0.000 0.948
Ti 2a 0.028 0.000 0.026
Ti 2a 0.151 0.500 0.149
Ti 2a 0.317 0.500 0.819
Zn 2a 0.369 0.000 0.370
Zn 2a 0.448 0.500 0.448
Zn 2a 0.127 0.500 0.624
Zn 2a 0.052 0.000 0.550
Zn 2a 0.202 0.500 0.199
Zn 2a 0.127 0.000 0.124
Zn 2a 0.052 0.500 0.051
Zn 2a 0.292 0.000 0.794
Ba has 16 neighbours at 3.34–4.61 Å; Ti has 10 or 12 neighbours at 2.77–2.92 Å; Zn has 8 or 12 neighbours at 2.77–3.35 Å (uncounted ones from 2.91, among them Zn).
Volume 19.01 Å³/atom. Energy +4.4 meV/atom.

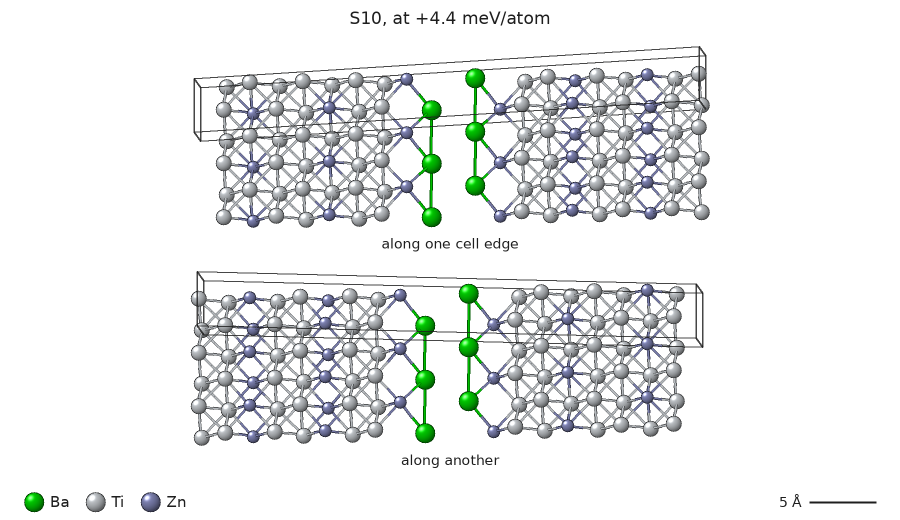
S10, at +4.4 meV/atom, seen along one cell edge (above) and along another (below), with its smallest cell outlined.

S11, with 34 atoms in the cell that was calculated:
I4mm; a 4.107, b 4.107, c 76.596, α 90.0, β 90.0, γ 90.0
Ba 2a 0.500 0.500 0.452
Ba 2a 0.000 0.000 0.405
Ti 2a 0.000 0.000 0.279
Ti 4b 0.000 0.500 0.201
Ti 2a 0.000 0.000 0.175
Ti 4b 0.000 0.500 0.099
Ti 2a 0.000 0.000 0.073
Ti 4b 0.500 0.000 0.499
Ti 2a 0.000 0.000 0.332
Ti 4b 0.000 0.500 0.306
Ti 4b 0.000 0.500 0.253
Ti 2a 0.000 0.000 0.228
Ti 4b 0.000 0.500 0.148
Ti 2a 0.000 0.000 0.024
Ti 4b 0.000 0.500 0.359
Ti 2a 0.500 0.500 0.174
Ti 2a 0.500 0.500 0.073
Ti 2a 0.500 0.500 0.332
Ti 2a 0.500 0.500 0.024
Zn 4b 0.000 0.500 0.049
Zn 2a 0.000 0.000 0.124
Zn 2a 0.000 0.000 0.474
Zn 2a 0.500 0.500 0.279
Zn 2a 0.500 0.500 0.228
Zn 2a 0.500 0.500 0.124
Zn 2a 0.500 0.500 0.383
Ba has 16 neighbours at 3.35–4.61 Å; Ti has 10 or 12 neighbours at 2.78–2.91 Å; Zn has 8 or 12 neighbours at 2.78–3.36 Å (uncounted ones from 2.90, among them Zn).
Volume 19.00 Å³/atom. Energy +5.2 meV/atom.

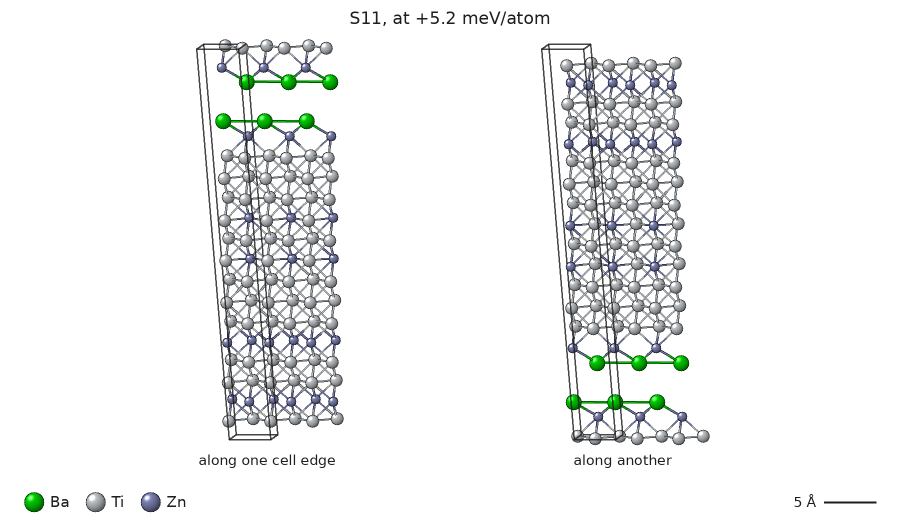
S11, at +5.2 meV/atom, seen along one cell edge (left) and along another (right), with its smallest cell outlined.

S12, with 34 atoms in the cell that was calculated:
Cm; a 76.477, b 4.114, c 4.116, α 90.0, β 93.0, γ 90.0
Ba 2a 0.274 0.000 0.777
Ba 2a 0.227 0.500 0.225
Ti 2a 0.103 0.500 0.100
Ti 2a 0.024 0.500 0.523
Ti 2a 0.496 0.000 0.997
Ti 2a 0.421 0.000 0.423
Ti 2a 0.395 0.000 0.897
Ti 2a 0.321 0.000 0.324
Ti 2a 0.155 0.500 0.152
Ti 2a 0.051 0.500 0.049
Ti 2a 0.470 0.000 0.471
Ti 2a 0.346 0.000 0.849
Ti 2a 0.181 0.500 0.678
Ti 2a 0.103 0.000 0.601
Ti 2a 0.024 0.000 0.023
Ti 2a 0.496 0.500 0.497
Ti 2a 0.421 0.500 0.923
Ti 2a 0.395 0.500 0.397
Ti 2a 0.321 0.500 0.824
Ti 2a 0.155 0.000 0.652
Ti 2a 0.128 0.000 0.125
Ti 2a 0.077 0.000 0.076
Ti 2a 0.051 0.000 0.549
Ti 2a 0.470 0.500 0.971
Ti 2a 0.346 0.500 0.349
Ti 2a 0.180 0.000 0.178
Zn 2a 0.129 0.500 0.626
Zn 2a 0.077 0.500 0.575
Zn 2a 0.371 0.000 0.373
Zn 2a 0.446 0.000 0.947
Zn 2a 0.296 0.500 0.299
Zn 2a 0.371 0.500 0.873
Zn 2a 0.446 0.500 0.447
Zn 2a 0.205 0.000 0.703
Ba has 16 neighbours at 3.35–4.62 Å; Ti has 10 or 12 neighbours at 2.77–2.95 Å; Zn has 8 or 12 neighbours at 2.77–3.36 Å (uncounted ones from 2.91, among them Zn).
Volume 19.02 Å³/atom. Energy +5.3 meV/atom.

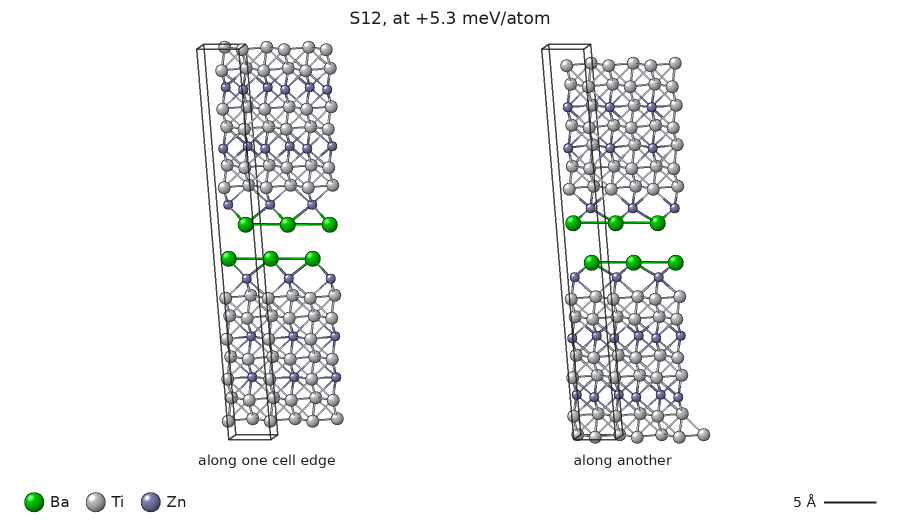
S12, at +5.3 meV/atom, seen along one cell edge (left) and along another (right), with its smallest cell outlined.

S13, with 34 atoms in the cell that was calculated:
Cm; a 76.414, b 4.117, c 4.117, α 90.0, β 93.1, γ 90.0
Ba 2a 0.773 0.500 0.776
Ba 2a 0.726 0.000 0.227
Ti 2a 0.599 0.000 0.101
Ti 2a 0.995 0.500 0.998
Ti 2a 0.920 0.500 0.423
Ti 2a 0.894 0.500 0.897
Ti 2a 0.819 0.500 0.323
Ti 2a 0.653 0.000 0.155
Ti 2a 0.626 0.000 0.627
Ti 2a 0.547 0.000 0.049
Ti 2a 0.969 0.500 0.472
Ti 2a 0.845 0.500 0.848
Ti 2a 0.679 0.000 0.680
Ti 2a 0.599 0.500 0.601
Ti 2a 0.522 0.500 0.024
Ti 2a 0.995 0.000 0.498
Ti 2a 0.920 0.000 0.923
Ti 2a 0.894 0.000 0.397
Ti 2a 0.819 0.000 0.823
Ti 2a 0.653 0.500 0.654
Ti 2a 0.626 0.500 0.127
Ti 2a 0.572 0.500 0.074
Ti 2a 0.547 0.500 0.549
Ti 2a 0.969 0.000 0.972
Ti 2a 0.845 0.000 0.349
Ti 2a 0.679 0.500 0.180
Zn 2a 0.521 0.000 0.524
Zn 2a 0.573 0.000 0.575
Zn 2a 0.870 0.500 0.373
Zn 2a 0.944 0.500 0.948
Zn 2a 0.795 0.000 0.298
Zn 2a 0.870 0.000 0.873
Zn 2a 0.944 0.000 0.447
Zn 2a 0.704 0.500 0.705
Ba has 16 neighbours at 3.35–4.62 Å; Ti has 10 or 12 neighbours at 2.77–2.96 Å; Zn has 8 or 12 neighbours at 2.77–3.36 Å (uncounted ones from 2.91, among them Zn).
Volume 19.02 Å³/atom. Energy +5.5 meV/atom.

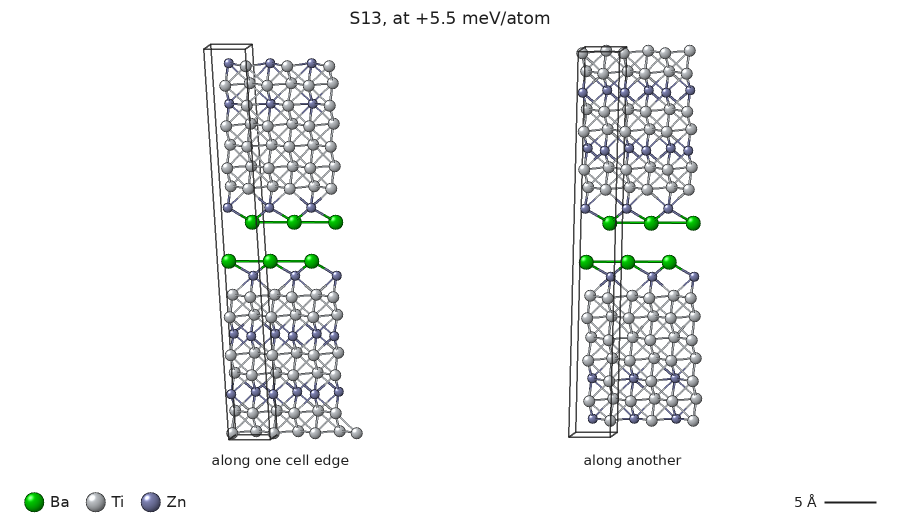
S13, at +5.5 meV/atom, seen along one cell edge (left) and along another (right), with its smallest cell outlined.

S14, with 34 atoms in the cell that was calculated:
Cm; a 5.907, b 5.907, c 37.975, α 90.0, β 94.4, γ 90.0
Ba 2a 0.464 0.000 0.919
Ba 2a 0.403 0.000 0.808
Ti 2a 0.286 0.000 0.570
Ti 4b 0.463 0.250 0.423
Ti 2a 0.687 0.000 0.371
Ti 4b 0.357 0.750 0.209
Ti 2a 0.581 0.000 0.156
Ti 4b 0.259 0.750 0.010
Ti 2a 0.333 0.000 0.666
Ti 4b 0.511 0.250 0.519
Ti 4b 0.410 0.750 0.316
Ti 2a 0.634 0.000 0.263
Ti 2a 0.534 0.000 0.060
Ti 4b 0.608 0.250 0.717
Ti 2a 0.786 0.000 0.570
Ti 2a 0.187 0.000 0.371
Ti 2a 0.081 0.000 0.156
Ti 2a 0.833 0.000 0.666
Ti 2a 0.134 0.000 0.263
Ti 2a 0.034 0.000 0.060
Zn 4b 0.559 0.250 0.618
Zn 2a 0.237 0.000 0.471
Zn 4b 0.307 0.750 0.109
Zn 2a 0.985 0.000 0.962
Zn 2a 0.737 0.000 0.471
Zn 2a 0.882 0.000 0.765
Ba has 13 neighbours at 3.37–4.20 Å; Ti has 10 or 12 neighbours at 2.76–2.95 Å; Zn has 8 neighbours at 2.76–3.37 Å (uncounted ones from 2.95, among them Zn).
Volume 19.43 Å³/atom. Energy +6.4 meV/atom.

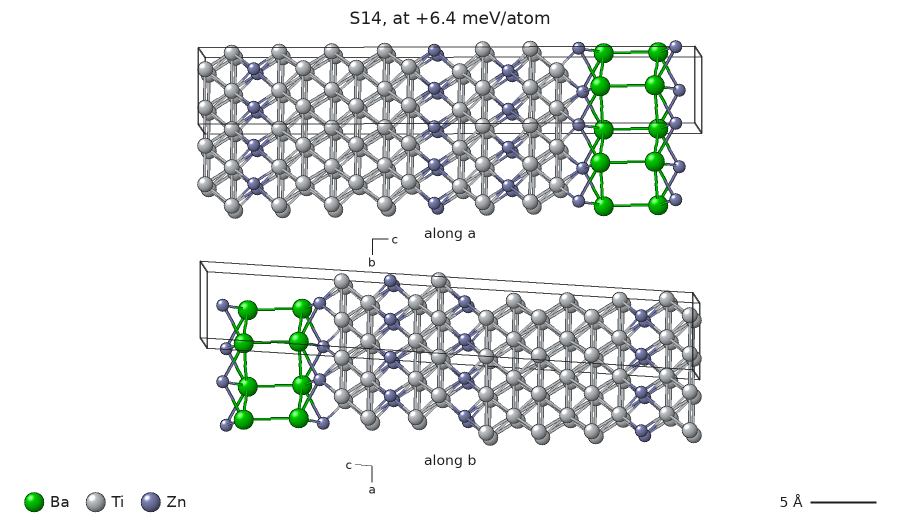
S14, at +6.4 meV/atom, seen along a (above) and along b (below), with its conventional cell outlined.

S15, with 34 atoms in the cell that was calculated:
C2/m; a 5.896, b 5.896, c 38.067, α 90.0, β 94.4, γ 90.0
Ba 4i 0.470 0.000 0.945
Ti 4i 0.648 0.000 0.293
Ti 8j 0.476 0.250 0.452
Ti 8j 0.577 0.750 0.655
Ti 8j 0.675 0.750 0.854
Ti 4i 0.600 0.000 0.197
Ti 4i 0.700 0.000 0.400
Ti 4i 0.148 0.000 0.293
Ti 4i 0.100 0.000 0.197
Ti 4i 0.200 0.000 0.400
Zn 4i 0.250 0.000 0.500
Zn 8j 0.374 0.250 0.245
Zn 4i 0.949 0.000 0.902
Ba has 13 neighbours at 3.37–4.18 Å; Ti has 10 or 12 neighbours at 2.76–2.95 Å; Zn has 8 neighbours at 2.76–3.37 Å (uncounted ones from 2.95, among them Zn).
Volume 19.41 Å³/atom. Energy +7.1 meV/atom.

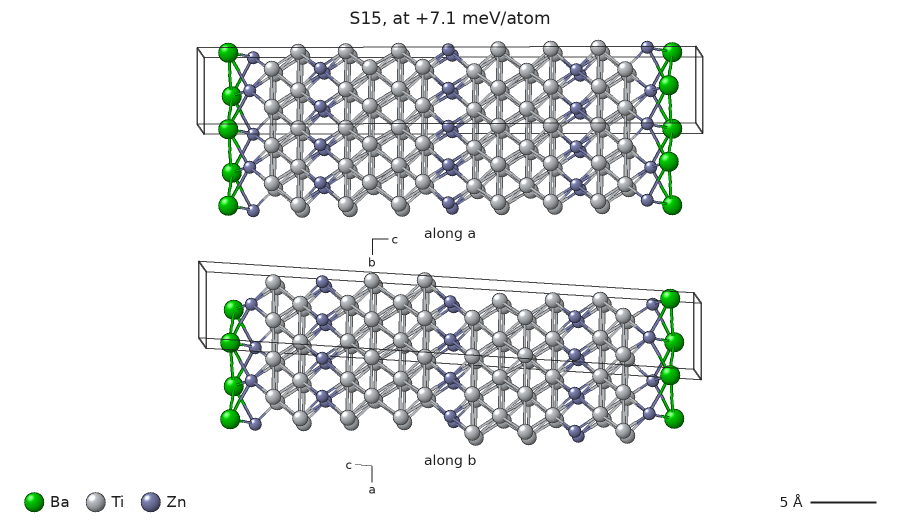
S15, at +7.1 meV/atom, seen along a (above) and along b (below), with its conventional cell outlined.

S16, with 34 atoms in the cell that was calculated:
Pm; a 4.089, b 4.089, c 38.623, α 90.0, β 90.0, γ 90.0
Ba 1a 0.994 0.000 0.902
Ba 1b 0.500 0.500 0.809
Ti 1a 0.498 0.000 0.406
Ti 1a 0.495 0.000 0.196
Ti 1a 0.995 0.000 0.144
Ti 1a 0.494 0.000 0.995
Ti 1b 0.500 0.500 0.664
Ti 1b 0.999 0.500 0.610
Ti 1b 0.999 0.500 0.512
Ti 1b 0.498 0.500 0.459
Ti 1a 0.496 0.000 0.301
Ti 1a 0.996 0.000 0.249
Ti 1a 0.994 0.000 0.046
Ti 1b 0.000 0.500 0.716
Ti 1b 0.998 0.500 0.406
Ti 1b 0.497 0.500 0.353
Ti 1b 0.995 0.500 0.196
Ti 1b 0.495 0.500 0.144
Ti 1b 0.994 0.500 0.995
Ti 1a 0.000 0.000 0.663
Ti 1a 0.499 0.000 0.610
Ti 1a 0.499 0.000 0.512
Ti 1a 0.998 0.000 0.459
Ti 1b 0.996 0.500 0.301
Ti 1b 0.494 0.500 0.046
Ti 1a 0.500 0.000 0.716
Zn 1b 0.499 0.500 0.561
Zn 1a 0.997 0.000 0.353
Zn 1a 0.494 0.000 0.095
Zn 1b 0.494 0.500 0.946
Zn 1a 0.999 0.000 0.561
Zn 1b 0.994 0.500 0.095
Zn 1b 0.496 0.500 0.249
Zn 1a 0.000 0.000 0.765
Ba has 16 neighbours at 3.34–4.63 Å; Ti has 10 or 12 neighbours at 2.77–2.91 Å; Zn has 8 or 12 neighbours at 2.77–3.36 Å (uncounted ones from 2.89).
Volume 18.99 Å³/atom. Energy +7.6 meV/atom.

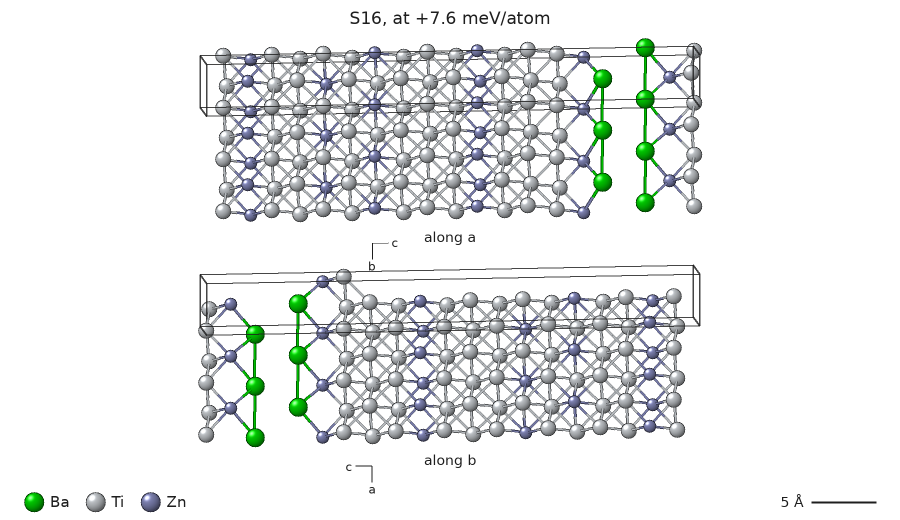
S16, at +7.6 meV/atom, seen along a (above) and along b (below), with its conventional cell outlined.

S17, with 34 atoms in the cell that was calculated:
Cm; a 5.784, b 5.784, c 38.692, α 90.0, β 94.3, γ 90.0
Ba 2a 0.957 0.000 0.915
Ba 2a 0.408 0.000 0.822
Ti 4b 0.454 0.750 0.413
Ti 2a 0.178 0.000 0.359
Ti 4b 0.353 0.750 0.208
Ti 2a 0.077 0.000 0.156
Ti 4b 0.253 0.750 0.008
Ti 2a 0.335 0.000 0.677
Ti 4b 0.558 0.750 0.623
Ti 4b 0.506 0.750 0.518
Ti 2a 0.230 0.000 0.466
Ti 4b 0.401 0.750 0.306
Ti 2a 0.028 0.000 0.058
Ti 4b 0.611 0.750 0.729
Ti 2a 0.782 0.000 0.570
Ti 2a 0.677 0.000 0.359
Ti 2a 0.577 0.000 0.156
Ti 2a 0.835 0.000 0.676
Ti 2a 0.529 0.000 0.059
Zn 2a 0.282 0.000 0.570
Zn 4b 0.303 0.750 0.108
Zn 2a 0.127 0.000 0.257
Zn 2a 0.479 0.000 0.958
Zn 2a 0.730 0.000 0.466
Zn 2a 0.627 0.000 0.257
Zn 2a 0.886 0.000 0.778
Ba has 16 neighbours at 3.34–4.62 Å; Ti has 10 or 12 neighbours at 2.78–2.92 Å; Zn has 8 or 12 neighbours at 2.78–3.35 Å (uncounted ones from 2.89, among them Zn).
Volume 18.99 Å³/atom. Energy +7.7 meV/atom.

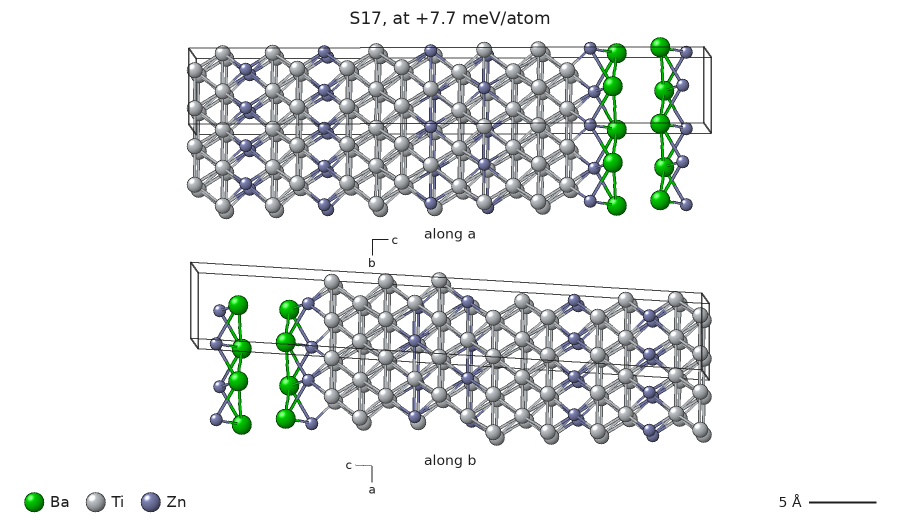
S17, at +7.7 meV/atom, seen along a (above) and along b (below), with its conventional cell outlined.

S18, with 34 atoms in the cell that was calculated:
Amm2; a 4.121, b 4.104, c 77.087, α 90.0, β 90.0, γ 90.0
Ba 2a 0.000 0.500 0.724
Ba 2b 0.500 0.500 0.775
Ti 2b 0.500 0.500 0.899
Ti 2a 0.000 0.500 0.973
Ti 2a 0.000 0.000 0.999
Ti 2b 0.500 0.500 0.578
Ti 2a 0.000 0.500 0.604
Ti 2b 0.500 0.500 0.678
Ti 2b 0.500 0.500 0.847
Ti 2a 0.000 0.500 0.925
Ti 2b 0.500 0.500 0.526
Ti 2a 0.000 0.500 0.653
Ti 2a 0.000 0.500 0.821
Ti 2a 0.000 0.000 0.899
Ti 2b 0.500 0.000 0.973
Ti 2b 0.500 0.500 0.000
Ti 2a 0.000 0.000 0.578
Ti 2b 0.500 0.000 0.604
Ti 2a 0.000 0.000 0.678
Ti 2a 0.000 0.000 0.847
Ti 2b 0.500 0.000 0.873
Ti 2b 0.500 0.000 0.925
Ti 2a 0.000 0.000 0.526
Ti 2b 0.500 0.000 0.552
Ti 2b 0.500 0.000 0.653
Ti 2b 0.500 0.000 0.821
Zn 2a 0.000 0.500 0.873
Zn 2b 0.500 0.500 0.949
Zn 2b 0.500 0.500 0.628
Zn 2a 0.000 0.500 0.552
Zn 2b 0.500 0.000 0.703
Zn 2a 0.000 0.000 0.949
Zn 2a 0.000 0.000 0.628
Zn 2a 0.000 0.000 0.797
Ba has 14 neighbours at 3.35–4.42 Å; Ti has 10 or 12 neighbours at 2.76–2.92 Å; Zn has 8 or 12 neighbours at 2.76–3.36 Å (uncounted ones from 2.91, among them Zn).
Volume 19.18 Å³/atom. Energy +7.7 meV/atom.

S19, with 34 atoms in the cell that was calculated:
Cm; a 77.525, b 4.076, c 4.076, α 90.0, β 93.0, γ 90.0
Ba 2a 0.721 0.000 0.219
Ba 2a 0.767 0.500 0.769
Ti 2a 0.892 0.500 0.894
Ti 2a 0.970 0.500 0.472
Ti 2a 0.574 0.000 0.573
Ti 2a 0.600 0.000 0.099
Ti 2a 0.674 0.000 0.673
Ti 2a 0.839 0.500 0.842
Ti 2a 0.918 0.500 0.421
Ti 2a 0.522 0.000 0.522
Ti 2a 0.649 0.000 0.148
Ti 2a 0.814 0.500 0.316
Ti 2a 0.892 0.000 0.394
Ti 2a 0.970 0.000 0.972
Ti 2a 0.996 0.000 0.497
Ti 2a 0.574 0.500 0.073
Ti 2a 0.599 0.500 0.599
Ti 2a 0.674 0.500 0.173
Ti 2a 0.839 0.000 0.342
Ti 2a 0.866 0.000 0.868
Ti 2a 0.918 0.000 0.920
Ti 2a 0.945 0.000 0.447
Ti 2a 0.522 0.500 0.022
Ti 2a 0.547 0.500 0.547
Ti 2a 0.649 0.500 0.647
Ti 2a 0.814 0.000 0.817
Zn 2a 0.996 0.500 0.997
Zn 2a 0.866 0.500 0.368
Zn 2a 0.944 0.500 0.946
Zn 2a 0.624 0.000 0.623
Zn 2a 0.547 0.000 0.048
Zn 2a 0.699 0.500 0.697
Zn 2a 0.624 0.500 0.123
Zn 2a 0.789 0.000 0.291
Ba has 16 neighbours at 3.34–4.61 Å; Ti has 10 or 12 neighbours at 2.77–2.91 Å; Zn has 8 or 12 neighbours at 2.77–3.35 Å (uncounted ones from 2.88, among them Zn).
Volume 18.92 Å³/atom. Energy +7.8 meV/atom.

S20, with 34 atoms in the cell that was calculated:
Amm2; a 4.118, b 4.104, c 77.156, α 90.0, β 90.0, γ 90.0
Ba 2a 0.000 0.000 0.777
Ba 2b 0.500 0.000 0.726
Ti 2b 0.500 0.000 0.603
Ti 2a 0.000 0.000 0.524
Ti 2a 0.000 0.000 0.998
Ti 2b 0.500 0.000 0.923
Ti 2a 0.000 0.000 0.897
Ti 2b 0.500 0.000 0.823
Ti 2b 0.500 0.000 0.655
Ti 2a 0.000 0.000 0.576
Ti 2b 0.500 0.000 0.971
Ti 2a 0.000 0.000 0.848
Ti 2a 0.000 0.000 0.680
Ti 2a 0.000 0.500 0.602
Ti 2b 0.500 0.500 0.524
Ti 2b 0.500 0.500 0.997
Ti 2a 0.000 0.500 0.923
Ti 2b 0.500 0.500 0.897
Ti 2a 0.000 0.500 0.823
Ti 2a 0.000 0.500 0.655
Ti 2b 0.500 0.500 0.628
Ti 2b 0.500 0.500 0.576
Ti 2a 0.000 0.500 0.550
Ti 2a 0.000 0.500 0.971
Ti 2b 0.500 0.500 0.849
Ti 2b 0.500 0.500 0.680
Zn 2a 0.000 0.000 0.628
Zn 2b 0.500 0.000 0.550
Zn 2b 0.500 0.000 0.873
Zn 2a 0.000 0.000 0.947
Zn 2b 0.500 0.500 0.799
Zn 2a 0.000 0.500 0.873
Zn 2b 0.500 0.500 0.947
Zn 2a 0.000 0.500 0.704
Ba has 14 neighbours at 3.36–4.44 Å; Ti has 10 or 12 neighbours at 2.77–2.92 Å; Zn has 8 or 12 neighbours at 2.77–3.36 Å (uncounted ones from 2.91, among them Zn).
Volume 19.18 Å³/atom. Energy +7.9 meV/atom.

S21, with 34 atoms in the cell that was calculated:
Amm2; a 4.121, b 4.106, c 77.045, α 90.0, β 90.0, γ 90.0
Ba 2b 0.500 0.500 0.217
Ba 2a 0.000 0.500 0.268
Ti 2a 0.000 0.500 0.392
Ti 2a 0.000 0.000 0.470
Ti 2b 0.500 0.000 0.497
Ti 2b 0.500 0.000 0.072
Ti 2b 0.500 0.500 0.097
Ti 2b 0.500 0.000 0.171
Ti 2a 0.000 0.500 0.340
Ti 2a 0.000 0.500 0.443
Ti 2b 0.500 0.000 0.023
Ti 2b 0.500 0.500 0.146
Ti 2a 0.000 0.000 0.314
Ti 2b 0.500 0.000 0.392
Ti 2b 0.500 0.500 0.470
Ti 2a 0.000 0.500 0.497
Ti 2a 0.000 0.500 0.072
Ti 2a 0.000 0.000 0.097
Ti 2a 0.000 0.500 0.171
Ti 2b 0.500 0.000 0.340
Ti 2b 0.500 0.500 0.367
Ti 2b 0.500 0.500 0.417
Ti 2b 0.500 0.000 0.443
Ti 2a 0.000 0.500 0.023
Ti 2a 0.000 0.000 0.146
Ti 2b 0.500 0.500 0.314
Zn 2a 0.000 0.000 0.366
Zn 2a 0.000 0.000 0.417
Zn 2b 0.500 0.000 0.122
Zn 2b 0.500 0.500 0.047
Zn 2a 0.000 0.000 0.196
Zn 2a 0.000 0.500 0.122
Zn 2a 0.000 0.000 0.047
Zn 2b 0.500 0.000 0.290
Ba has 14 neighbours at 3.35–4.43 Å; Ti has 10 or 12 neighbours at 2.77–2.95 Å; Zn has 8 or 12 neighbours at 2.77–3.36 Å (uncounted ones from 2.91, among them Zn).
Volume 19.17 Å³/atom. Energy +8.8 meV/atom.

S22, with 34 atoms in the cell that was calculated:
Imm2; a 4.097, b 4.097, c 76.910, α 90.0, β 90.0, γ 90.0
Ba 2b 0.500 0.000 0.286
Ba 2b 0.000 0.500 0.239
Ti 2b 0.000 0.500 0.012
Ti 2b 0.500 0.000 0.407
Ti 2a 0.500 0.500 0.332
Ti 2b 0.000 0.500 0.167
Ti 2a 0.000 0.000 0.140
Ti 2a 0.000 0.000 0.087
Ti 2b 0.000 0.500 0.061
Ti 2a 0.500 0.500 0.486
Ti 2b 0.500 0.000 0.459
Ti 2b 0.500 0.000 0.358
Ti 2a 0.000 0.000 0.193
Ti 2b 0.500 0.000 0.114
Ti 2b 0.500 0.000 0.012
Ti 2a 0.000 0.000 0.432
Ti 2b 0.000 0.500 0.407
Ti 2a 0.000 0.000 0.332
Ti 2b 0.500 0.000 0.166
Ti 2a 0.500 0.500 0.140
Ti 2a 0.500 0.500 0.087
Ti 2b 0.500 0.000 0.061
Ti 2a 0.000 0.000 0.486
Ti 2b 0.000 0.500 0.459
Ti 2b 0.000 0.500 0.358
Ti 2a 0.500 0.500 0.193
Zn 2b 0.000 0.500 0.113
Zn 2a 0.000 0.000 0.037
Zn 2a 0.500 0.500 0.432
Zn 2a 0.500 0.500 0.383
Zn 2a 0.500 0.500 0.037
Zn 2b 0.000 0.500 0.308
Zn 2a 0.000 0.000 0.383
Zn 2b 0.500 0.000 0.217
Ba has 16 neighbours at 3.34–4.61 Å; Ti has 10 or 12 neighbours at 2.76–2.93 Å; Zn has 8 or 12 neighbours at 2.76–3.35 Å (uncounted ones from 2.90, among them Zn).
Volume 18.99 Å³/atom. Energy +8.9 meV/atom.

S23, with 34 atoms in the cell that was calculated:
Cm; a 74.769, b 4.166, c 4.166, α 90.0, β 93.2, γ 90.0
Ba 2a 0.949 0.000 0.913
Ba 2a 0.901 0.500 0.363
Ti 2a 0.698 0.000 0.161
Ti 2a 0.671 0.500 0.133
Ti 2a 0.589 0.000 0.052
Ti 2a 0.828 0.500 0.290
Ti 2a 0.801 0.000 0.264
Ti 2a 0.752 0.000 0.215
Ti 2a 0.725 0.500 0.188
Ti 2a 0.643 0.000 0.106
Ti 2a 0.540 0.000 0.003
Ti 2a 0.616 0.500 0.078
Ti 2a 0.514 0.500 0.977
Ti 2a 0.855 0.000 0.317
Ti 2a 0.698 0.500 0.661
Ti 2a 0.671 0.000 0.633
Ti 2a 0.589 0.500 0.552
Ti 2a 0.828 0.000 0.790
Ti 2a 0.801 0.500 0.764
Ti 2a 0.752 0.500 0.715
Ti 2a 0.725 0.000 0.688
Ti 2a 0.643 0.500 0.606
Ti 2a 0.540 0.500 0.503
Ti 2a 0.616 0.000 0.578
Ti 2a 0.514 0.000 0.477
Ti 2a 0.855 0.500 0.817
Zn 2a 0.777 0.500 0.239
Zn 2a 0.565 0.500 0.028
Zn 2a 0.989 0.500 0.952
Zn 2a 0.777 0.000 0.739
Zn 2a 0.565 0.000 0.528
Zn 2a 0.989 0.000 0.452
Zn 2a 0.969 0.500 0.433
Zn 2a 0.879 0.000 0.841
Ba has 16 neighbours at 3.30–4.64 Å; Ti has 10 or 12 neighbours at 2.77–2.95 Å; Zn has 8 neighbours at 2.54–3.60 Å (uncounted ones from 2.95).
Volume 19.05 Å³/atom. Energy +9.1 meV/atom.

S24, with 34 atoms in the cell that was calculated:
Imm2; a 4.103, b 4.104, c 76.778, α 90.0, β 90.0, γ 90.0
Ba 2a 0.500 0.500 0.222
Ba 2a 0.000 0.000 0.269
Ti 2a 0.000 0.000 0.394
Ti 2b 0.000 0.500 0.469
Ti 2a 0.000 0.000 0.495
Ti 2a 0.500 0.500 0.101
Ti 2b 0.500 0.000 0.176
Ti 2a 0.000 0.000 0.341
Ti 2b 0.000 0.500 0.420
Ti 2b 0.500 0.000 0.022
Ti 2a 0.500 0.500 0.049
Ti 2a 0.500 0.500 0.150
Ti 2b 0.000 0.500 0.315
Ti 2a 0.500 0.500 0.394
Ti 2b 0.500 0.000 0.469
Ti 2a 0.500 0.500 0.495
Ti 2b 0.000 0.500 0.076
Ti 2a 0.000 0.000 0.101
Ti 2b 0.000 0.500 0.176
Ti 2a 0.500 0.500 0.341
Ti 2b 0.500 0.000 0.368
Ti 2b 0.500 0.000 0.420
Ti 2b 0.000 0.500 0.023
Ti 2a 0.000 0.000 0.049
Ti 2a 0.000 0.000 0.150
Ti 2b 0.500 0.000 0.316
Zn 2b 0.500 0.000 0.076
Zn 2b 0.000 0.500 0.368
Zn 2a 0.000 0.000 0.444
Zn 2b 0.500 0.000 0.125
Zn 2a 0.000 0.000 0.200
Zn 2a 0.500 0.500 0.444
Zn 2b 0.000 0.500 0.125
Zn 2a 0.500 0.500 0.291
Ba has 16 neighbours at 3.35–4.62 Å; Ti has 10 or 12 neighbours at 2.76–2.95 Å; Zn has 8 or 12 neighbours at 2.76–3.35 Å (uncounted ones from 2.90, among them Zn).
Volume 19.01 Å³/atom. Energy +9.1 meV/atom.

S25, with 34 atoms in the cell that was calculated:
I4mm; a 4.160, b 4.160, c 74.715, α 90.0, β 90.0, γ 90.0
Ba 2a 0.000 0.000 0.052
Ba 2a 0.500 0.500 0.099
Ti 2a 0.500 0.500 0.227
Ti 4b 0.000 0.500 0.303
Ti 2a 0.500 0.500 0.330
Ti 4b 0.000 0.500 0.406
Ti 2a 0.500 0.500 0.433
Ti 2a 0.500 0.500 0.172
Ti 4b 0.000 0.500 0.200
Ti 4b 0.000 0.500 0.254
Ti 4b 0.000 0.500 0.357
Ti 4b 0.000 0.500 0.461
Ti 2a 0.500 0.500 0.487
Ti 4b 0.000 0.500 0.146
Ti 2a 0.000 0.000 0.227
Ti 2a 0.000 0.000 0.330
Ti 2a 0.000 0.000 0.433
Ti 2a 0.000 0.000 0.172
Ti 2a 0.000 0.000 0.487
Zn 4b 0.500 0.000 0.012
Zn 2a 0.500 0.500 0.279
Zn 2a 0.500 0.500 0.382
Zn 2a 0.500 0.500 0.032
Zn 2a 0.000 0.000 0.279
Zn 2a 0.000 0.000 0.382
Zn 2a 0.000 0.000 0.121
Ba has 16 neighbours at 3.29–4.61 Å; Ti has 10 or 12 neighbours at 2.78–2.94 Å; Zn has 8 neighbours at 2.55–3.60 Å (uncounted ones from 2.94).
Volume 19.02 Å³/atom. Energy +9.2 meV/atom.

S26, with 34 atoms in the cell that was calculated:
I4mm; a 4.159, b 4.159, c 74.904, α 90.0, β 90.0, γ 90.0
Ba 2a 0.500 0.500 0.450
Ba 2a 0.000 0.000 0.402
Ti 4b 0.000 0.500 0.199
Ti 2a 0.000 0.000 0.171
Ti 4b 0.000 0.500 0.096
Ti 2a 0.000 0.000 0.069
Ti 2a 0.000 0.000 0.329
Ti 4b 0.000 0.500 0.302
Ti 4b 0.000 0.500 0.253
Ti 2a 0.000 0.000 0.226
Ti 4b 0.000 0.500 0.145
Ti 4b 0.000 0.500 0.041
Ti 2a 0.000 0.000 0.015
Ti 4b 0.000 0.500 0.355
Ti 2a 0.500 0.500 0.171
Ti 2a 0.500 0.500 0.069
Ti 2a 0.500 0.500 0.329
Ti 2a 0.500 0.500 0.226
Ti 2a 0.500 0.500 0.015
Zn 2a 0.000 0.000 0.278
Zn 4b 0.500 0.000 0.490
Zn 2a 0.000 0.000 0.120
Zn 2a 0.000 0.000 0.470
Zn 2a 0.500 0.500 0.278
Zn 2a 0.500 0.500 0.120
Zn 2a 0.500 0.500 0.380
Ba has 16 neighbours at 3.29–4.65 Å; Ti has 10 or 12 neighbours at 2.77–2.94 Å; Zn has 8 neighbours at 2.55–3.61 Å (uncounted ones from 2.94).
Volume 19.05 Å³/atom. Energy +9.3 meV/atom.

S27, with 34 atoms in the cell that was calculated:
P1; a 4.096, b 4.097, c 38.615, α 87.0, β 87.0, γ 90.0
Ba 0.867 0.363 0.431
Ba 0.312 0.807 0.525
Ti 0.593 0.089 0.971
Ti 0.517 0.513 0.129
Ti 0.991 0.487 0.182
Ti 0.414 0.410 0.338
Ti 0.739 0.234 0.671
Ti 0.213 0.209 0.724
Ti 0.166 0.161 0.822
Ti 0.641 0.136 0.873
Ti 0.069 0.064 0.022
Ti 0.465 0.461 0.234
Ti 0.043 0.539 0.075
Ti 0.939 0.435 0.287
Ti 0.265 0.260 0.618
Ti 0.093 0.589 0.971
Ti 0.017 0.013 0.128
Ti 0.491 0.987 0.182
Ti 0.914 0.910 0.338
Ti 0.239 0.735 0.670
Ti 0.713 0.709 0.724
Ti 0.666 0.661 0.822
Ti 0.141 0.636 0.873
Ti 0.543 0.038 0.075
Ti 0.439 0.935 0.287
Ti 0.765 0.760 0.618
Zn 0.690 0.185 0.772
Zn 0.117 0.112 0.923
Zn 0.190 0.685 0.772
Zn 0.617 0.612 0.923
Zn 0.389 0.885 0.387
Zn 0.568 0.564 0.022
Zn 0.965 0.961 0.234
Zn 0.789 0.285 0.569
Ba has 16 neighbours at 3.35–4.66 Å; Ti has 10 or 12 neighbours at 2.77–2.92 Å; Zn has 8 or 12 neighbours at 2.77–3.36 Å (uncounted ones from 2.90, among them Zn).
Volume 19.00 Å³/atom. Energy +9.5 meV/atom.

S28, with 34 atoms in the cell that was calculated:
Cm; a 76.807, b 4.106, c 4.104, α 90.0, β 93.1, γ 90.0
Ba 2a 0.783 0.000 0.782
Ba 2a 0.737 0.500 0.234
Ti 2a 0.610 0.500 0.107
Ti 2a 0.531 0.000 0.029
Ti 2a 0.504 0.500 0.002
Ti 2a 0.930 0.500 0.929
Ti 2a 0.904 0.000 0.903
Ti 2a 0.830 0.500 0.829
Ti 2a 0.664 0.500 0.161
Ti 2a 0.637 0.000 0.134
Ti 2a 0.557 0.500 0.055
Ti 2a 0.979 0.500 0.978
Ti 2a 0.855 0.000 0.854
Ti 2a 0.690 0.000 0.187
Ti 2a 0.610 0.000 0.607
Ti 2a 0.531 0.500 0.529
Ti 2a 0.930 0.000 0.429
Ti 2a 0.904 0.500 0.403
Ti 2a 0.830 0.000 0.329
Ti 2a 0.664 0.000 0.661
Ti 2a 0.636 0.500 0.633
Ti 2a 0.584 0.500 0.581
Ti 2a 0.557 0.000 0.555
Ti 2a 0.979 0.000 0.478
Ti 2a 0.856 0.500 0.354
Ti 2a 0.690 0.500 0.687
Zn 2a 0.584 0.000 0.081
Zn 2a 0.880 0.500 0.879
Zn 2a 0.955 0.000 0.954
Zn 2a 0.505 0.000 0.503
Zn 2a 0.805 0.500 0.304
Zn 2a 0.880 0.000 0.379
Zn 2a 0.955 0.500 0.454
Zn 2a 0.715 0.000 0.712
Ba has 16 neighbours at 3.34–4.61 Å; Ti has 10 or 12 neighbours at 2.76–2.96 Å; Zn has 8 or 12 neighbours at 2.76–3.36 Å (uncounted ones from 2.90, among them Zn).
Volume 19.01 Å³/atom. Energy +9.5 meV/atom.

S112, with 34 atoms in the cell that was calculated:
Cm; a 5.840, b 5.839, c 38.016, α 90.0, β 94.4, γ 90.0
Ba 2a 0.255 0.000 0.565
Ba 2a 0.204 0.000 0.462
Ti 2a 0.077 0.000 0.206
Ti 4b 0.251 0.750 0.054
Ti 2a 0.974 0.000 0.001
Ti 4b 0.648 0.250 0.849
Ti 2a 0.872 0.000 0.798
Ti 4b 0.548 0.250 0.649
Ti 2a 0.132 0.000 0.316
Ti 4b 0.354 0.750 0.261
Ti 4b 0.300 0.750 0.153
Ti 4b 0.698 0.250 0.948
Ti 2a 0.823 0.000 0.700
Ti 4b 0.408 0.750 0.368
Ti 2a 0.577 0.000 0.206
Ti 2a 0.474 0.000 0.001
Ti 2a 0.372 0.000 0.798
Ti 2a 0.631 0.000 0.316
Ti 2a 0.323 0.000 0.700
Zn 2a 0.026 0.000 0.104
Zn 4b 0.598 0.250 0.749
Zn 2a 0.923 0.000 0.899
Zn 2a 0.728 0.000 0.510
Zn 2a 0.526 0.000 0.104
Zn 2a 0.423 0.000 0.899
Zn 2a 0.682 0.000 0.418
Ba has 13 or 17 neighbours at 3.35–4.13 Å; Ti has 10 or 12 neighbours at 2.77–3.79 Å (uncounted ones from 3.71); Zn has 8 neighbours at 2.77–3.60 Å (uncounted ones from 2.92, among them Zn).
Volume 19.01 Å³/atom. Energy +15.2 meV/atom.

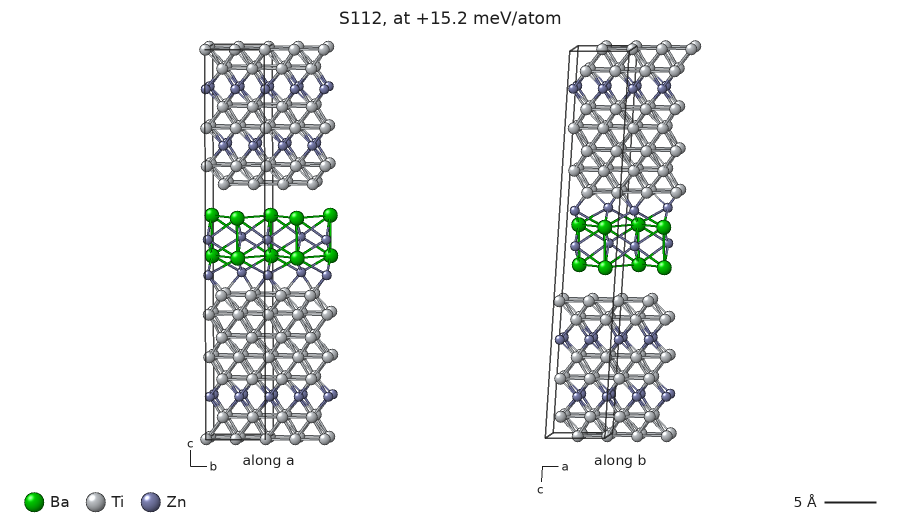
S112, at +15.2 meV/atom, seen along a (left) and along b (right), with its conventional cell outlined.

S277, with 34 atoms in the cell that was calculated:
P4mm; a 4.126, b 4.126, c 37.871, α 90.0, β 90.0, γ 90.0
Ba 1b 0.500 0.500 0.905
Ba 1b 0.500 0.500 0.801
Ti 1b 0.500 0.500 0.545
Ti 2c 0.500 0.000 0.393
Ti 1b 0.500 0.500 0.340
Ti 2c 0.500 0.000 0.188
Ti 1b 0.500 0.500 0.135
Ti 1b 0.500 0.500 0.656
Ti 2c 0.500 0.000 0.600
Ti 2c 0.500 0.000 0.492
Ti 2c 0.500 0.000 0.286
Ti 2c 0.500 0.000 0.080
Ti 1b 0.500 0.500 0.026
Ti 2c 0.500 0.000 0.708
Ti 1a 0.000 0.000 0.545
Ti 1a 0.000 0.000 0.340
Ti 1a 0.000 0.000 0.135
Ti 1a 0.000 0.000 0.655
Ti 1a 0.000 0.000 0.026
Zn 2c 0.500 0.000 0.978
Zn 1b 0.500 0.500 0.443
Zn 1b 0.500 0.500 0.237
Zn 1a 0.000 0.000 0.850
Zn 1a 0.000 0.000 0.443
Zn 1a 0.000 0.000 0.237
Zn 1a 0.000 0.000 0.758
Ba has 13 or 17 neighbours at 3.35–4.13 Å; Ti has 10 or 12 neighbours at 2.76–2.94 Å; Zn has 6 or 8 neighbours at 2.76–3.57 Å (uncounted ones from 2.92, among them Zn).
Volume 18.96 Å³/atom. Energy +21.2 meV/atom.

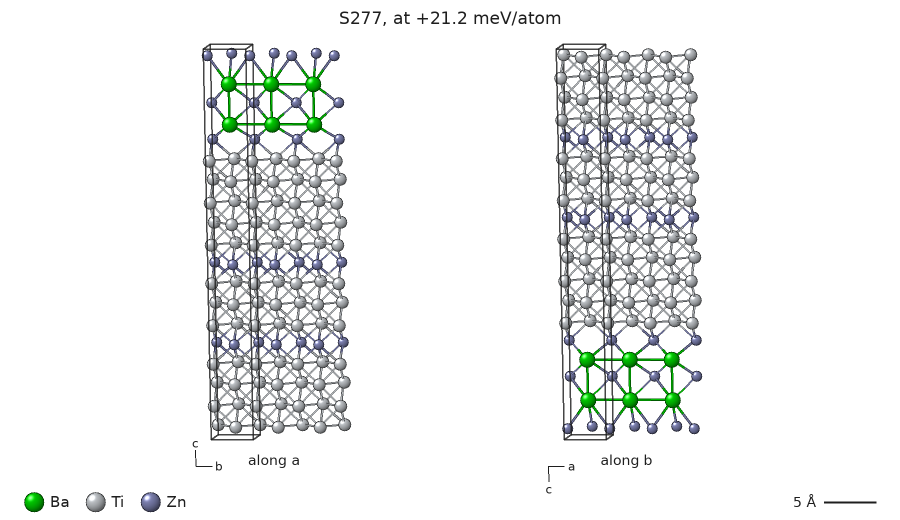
S277, at +21.2 meV/atom, seen along a (left) and along b (right), with its conventional cell outlined.

S286, with 34 atoms in the cell that was calculated:
P1; a 4.116, b 4.127, c 38.445, α 89.9, β 87.0, γ 90.0
Ba 0.044 0.503 0.399
Ba 0.600 0.492 0.293
Ti 0.294 0.497 0.900
Ti 0.821 0.498 0.846
Ti 0.400 0.499 0.686
Ti 0.926 0.499 0.634
Ti 0.668 0.494 0.156
Ti 0.194 0.495 0.104
Ti 0.242 0.496 0.007
Ti 0.768 0.497 0.954
Ti 0.348 0.498 0.791
Ti 0.453 0.500 0.581
Ti 0.874 0.499 0.739
Ti 0.979 0.501 0.528
Ti 0.142 0.494 0.210
Ti 0.794 0.997 0.900
Ti 0.321 0.998 0.846
Ti 0.426 0.999 0.634
Ti 0.168 0.994 0.157
Ti 0.694 0.995 0.104
Ti 0.742 0.996 0.007
Ti 0.268 0.997 0.954
Ti 0.848 0.998 0.792
Ti 0.953 0.000 0.580
Ti 0.374 0.999 0.739
Ti 0.479 0.001 0.528
Zn 0.718 0.496 0.055
Zn 0.504 0.501 0.478
Zn 0.218 0.996 0.055
Zn 0.900 0.999 0.686
Zn 0.004 0.002 0.478
Zn 0.524 0.002 0.439
Zn 0.121 0.993 0.252
Zn 0.643 0.994 0.208
Ba has 12 or 14 neighbours at 3.29–4.57 Å (uncounted ones from 3.87); Ti has 12 neighbours at 2.63–3.82 Å (uncounted ones from 3.41); Zn has 8 or 12 neighbours at 2.54–3.88 Å (uncounted ones from 2.91).
Volume 19.18 Å³/atom. Energy +21.4 meV/atom.

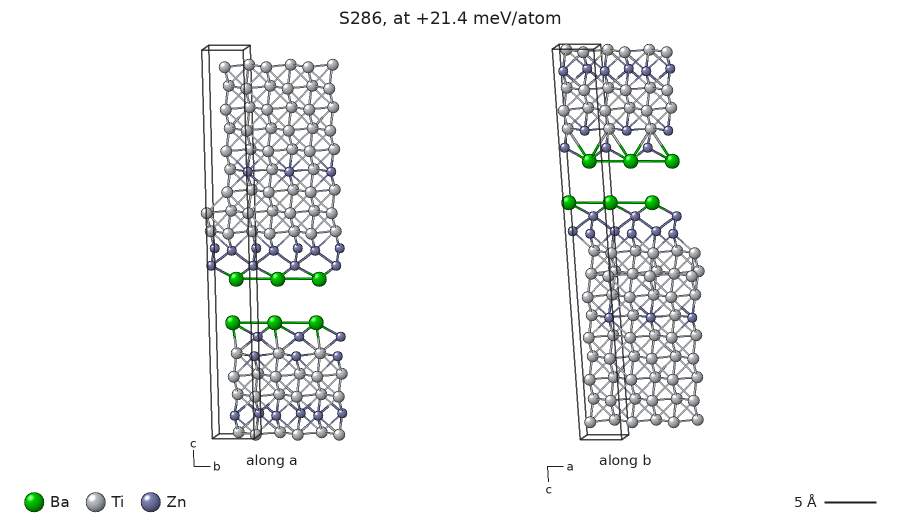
S286, at +21.4 meV/atom, seen along a (left) and along b (right), with its conventional cell outlined.

The lowest state's formation energy from the elements is -0.069 eV per atom. It lies at +55.2 meV/atom against the lowest mixture of the competing phases that were tried. At 0 K in this potential, BaTi12Zn4 is unstable against decomposition into Ba, Ti2Zn and Ti. In this potential, at 100, 200, 300, 450, 600, 750 and 900 K BaTi12Zn4 is unstable, and would split into Ba, Ti and Ti2Zn.
